# Infrared spectrum and reflectivity: K2NaCa6Ta6Tl2CuO24, polymorph S98

The nominal charges in K2NaCa6Ta6Tl2CuO24 are K +1, Na +1, Ca +2, Ta +5, Tl +1, Cu +1 and O -2.

## The lines

A vibration absorbs infrared light if it moves charge. Its dipole p is the sum over the atoms of the Born charge times the mass-weighted eigenvector over the root of the mass. The modes are from r²SCAN+rVV10 and the Born charges from r²SCAN, both in our DFT code. A line's strength, averaged over directions, is 974.88 |p|² in km/mol of cells, with p in e/√amu. For the strongest, at 375 cm⁻¹ (A), that is 974.88 × 2.15292 = 2098.8 km/mol, and the cell holds one formula unit.

| cm⁻¹ | µm | Symmetry | Strength (km/mol per formula unit) | Share of all (%) | Share along x, y, z (%) | Kinetic energy and motion |
| --- | --- | --- | --- | --- | --- | --- |
| 19.5 | 512.5 | A | 15.1 | 0.0 | 93 3 4 | Tl 81% |
| 37.0 | 269.9 | A | 5.52 | 0.0 | 34 17 49 | Tl 94% |
| 48.8 | 205.0 | A | 36.1 | 0.1 | 1 81 18 | Tl 85% |
| 54.9 | 182.1 | A | 51.3 | 0.1 | 1 93 6 | Tl 81% |
| 60.8 | 164.5 | A | 42.8 | 0.1 | 0 28 72 | Tl 68%, Ta 19% |
| 69.0 | 144.8 | A | 4.41 | 0.0 | 20 1 79 | Tl 89% |
| 78.2 | 127.8 | A | 71.6 | 0.2 | 11 86 3 | Ta 56%, Cu 17%, O 16% |
| 88.0 | 113.6 | A | 68.1 | 0.2 | 2 7 90 | Ta 57%, Cu 17% |
| 92.8 | 107.7 | A | 90.7 | 0.2 | 3 58 40 | Ta 65%, O 16% |
| 94.9 | 105.4 | A | 29.2 | 0.1 | 6 1 93 | Ta 57%, Ca 18%, O 17% |
| 96.7 | 103.4 | A | 119 | 0.3 | 1 73 27 | Ta 64% |
| 100.3 | 99.7 | A | 48.5 | 0.1 | 0 2 97 | Ta 68% |
| 104.5 | 95.7 | A | 165 | 0.4 | 0 63 37 | Ta 64%, O 17% |
| 107.6 | 92.9 | A | 98.1 | 0.3 | 1 64 35 | Ta 37%, Cu 31% |
| 110.1 | 90.8 | A | 105 | 0.3 | 1 2 98 | Ta 54%, O 18% |
| 115.5 | 86.6 | A | 1.73 | 0.0 | 21 10 70 | Ta 50%, Cu 20% |
| 118.0 | 84.8 | A | 41.6 | 0.1 | 8 2 90 | Ta 52%, Ca 17% |
| 121.1 | 82.6 | A | 42.4 | 0.1 | 21 77 2 | Ta 47%, Ca 15% |
| 124.1 | 80.6 | A | 43.1 | 0.1 | 3 36 61 | Ta 48%, Ca 17%, Cu 15% |
| 129.8 | 77.0 | A | 105 | 0.3 | 24 6 70 | K 30%, Ca 19%, Ta 19% |
| 131.1 | 76.3 | A | 110 | 0.3 | 9 4 87 | Ta 30%, K 25%, O 16% |
| 138.3 | 72.3 | A | 106 | 0.3 | 1 92 7 | Ca 39%, K 27%, Ta 22% |
| 141.2 | 70.8 | A | 40.2 | 0.1 | 1 40 59 | K 40%, Ca 31% |
| 146.5 | 68.3 | A | 14.8 | 0.0 | 79 21 0 | K 29%, Ca 27%, O 24% |
| 151.0 | 66.2 | A | 26.8 | 0.1 | 65 1 34 | Ta 46%, O 22%, Ca 20% |
| 154.8 | 64.6 | A | 52.8 | 0.1 | 44 55 1 | Ca 38%, K 21%, O 20% |
| 157.3 | 63.6 | A | 28.0 | 0.1 | 53 14 33 | Ta 29%, Ca 26%, O 22% |
| 159.5 | 62.7 | A | 14.0 | 0.0 | 1 18 81 | Ta 37%, O 19%, Ca 18% |
| 164.9 | 60.7 | A | 34.6 | 0.1 | 22 78 1 | Ta 25%, Na 22%, Ca 19% |
| 165.4 | 60.5 | A | 18.7 | 0.0 | 2 10 88 | K 29%, Ca 25%, Ta 24% |
| 168.2 | 59.4 | A | 185 | 0.5 | 1 99 0 | O 30%, Ca 25%, Ta 21% |
| 172.2 | 58.1 | A | 18.0 | 0.0 | 1 8 91 | O 35%, Ca 27%, K 20% |
| 174.8 | 57.2 | A | 65.6 | 0.2 | 46 30 24 | Ca 34%, O 32%, Na 16% |
| 182.5 | 54.8 | A | 62.3 | 0.2 | 8 74 17 | O 36%, Ca 23% |
| 184.4 | 54.2 | A | 151 | 0.4 | 1 0 99 | O 32%, Ca 29%, Ta 16% |
| 187.1 | 53.5 | A | 72.1 | 0.2 | 35 34 32 | O 30%, Ta 26%, Ca 21% |
| 191.3 | 52.3 | A | 70.7 | 0.2 | 0 36 64 | O 32%, Ca 29%, K 18% |
| 198.0 | 50.5 | A | 95.7 | 0.2 | 1 0 99 | O 48%, Ca 23% |
| 200.0 | 50.0 | A | 120 | 0.3 | 3 53 44 | O 57%, Ta 17% |
| 203.9 | 49.1 | A | 71.9 | 0.2 | 1 1 98 | O 42%, Ca 28%, Ta 19% |
| 206.1 | 48.5 | A | 33.8 | 0.1 | 21 27 52 | O 61%, Ca 18% |
| 210.8 | 47.4 | A | 179 | 0.5 | 10 27 62 | O 46%, Ca 27%, K 17% |
| 214.5 | 46.6 | A | 62.5 | 0.2 | 2 42 56 | O 45%, Ca 26% |
| 215.6 | 46.4 | A | 18.4 | 0.0 | 9 91 0 | O 55%, Ca 23% |
| 218.0 | 45.9 | A | 47.5 | 0.1 | 13 84 3 | O 39%, Na 25%, Ca 15% |
| 228.2 | 43.8 | A | 593 | 1.5 | 7 35 58 | O 54% |
| 232.3 | 43.1 | A | 258 | 0.7 | 67 25 7 | O 54%, Ca 24% |
| 234.6 | 42.6 | A | 13.1 | 0.0 | 44 23 33 | O 60%, Ca 19% |
| 244.3 | 40.9 | A | 353 | 0.9 | 58 13 28 | O 36%, K 31%, Ca 18% |
| 247.8 | 40.3 | A | 617 | 1.6 | 10 45 45 | O 49%, Ca 29% |
| 251.5 | 39.8 | A | 473 | 1.2 | 86 12 2 | Ca 35%, O 35%, Ta 16% |
| 254.8 | 39.2 | A | 87.3 | 0.2 | 43 41 16 | O 38%, Ca 28%, K 20% |
| 257.2 | 38.9 | A | 601 | 1.5 | 16 77 7 | O 55%, Ca 19% |
| 262.7 | 38.1 | A | 96.0 | 0.2 | 31 9 60 | Ca 43%, O 28%, Na 17% |
| 264.9 | 37.7 | A | 335 | 0.9 | 17 65 18 | Ca 59%, O 26% |
| 269.8 | 37.1 | A | 1747 | 4.5 | 20 42 38 | Ca 36%, O 36% |
| 272.1 | 36.8 | A | 972 | 2.5 | 29 33 38 | Ca 48%, O 37% |
| 274.2 | 36.5 | A | 1248 | 3.2 | 0 80 20 | O 63%, Ca 20% |
| 275.8 | 36.3 | A | 1153 | 3.0 | 19 6 75 | Ca 48%, O 30% |
| 277.7 | 36.0 | A | 544 | 1.4 | 0 4 96 | O 49%, Ca 32% |
| 281.0 | 35.6 | A | 729 | 1.9 | 0 36 64 | O 46%, Ca 37% |
| 287.1 | 34.8 | A | 102 | 0.3 | 33 42 25 | O 45%, Ca 39% |
| 289.2 | 34.6 | A | 467 | 1.2 | 0 36 64 | O 48%, Ca 35% |
| 297.6 | 33.6 | A | 119 | 0.3 | 5 33 62 | O 64%, Ca 22% |
| 309.1 | 32.4 | A | 86.7 | 0.2 | 7 21 72 | O 67%, Ca 26% |
| 315.1 | 31.7 | A | 805 | 2.1 | 6 94 0 | O 68%, Ca 21% |
| 321.4 | 31.1 | A | 630 | 1.6 | 11 89 0 | O 75%, Ca 20% |
| 323.2 | 30.9 | A | 19.4 | 0.1 | 79 20 1 | O 82% |
| 330.1 | 30.3 | A | 68.5 | 0.2 | 41 3 56 | O 75%, Ca 20% |
| 330.7 | 30.2 | A | 626 | 1.6 | 36 50 13 | O 79%, Ca 17% |
| 333.3 | 30.0 | A | 284 | 0.7 | 7 25 68 | O 74%, Ca 20% |
| 336.3 | 29.7 | A | 284 | 0.7 | 33 44 23 | O 76%, Ca 16% |
| 338.6 | 29.5 | A | 390 | 1.0 | 29 41 30 | O 75%, Ca 20% |
| 345.3 | 29.0 | A | 229 | 0.6 | 7 75 18 | O 76%, Ca 17% |
| 349.2 | 28.6 | A | 140 | 0.4 | 5 76 19 | O 82% |
| 350.4 | 28.5 | A | 72.5 | 0.2 | 3 93 4 | O 77%, Ca 18% |
| 354.2 | 28.2 | A | 450 | 1.2 | 50 35 15 | O 83% |
| 356.8 | 28.0 | A | 354 | 0.9 | 3 54 43 | O 77%, Ca 16% |
| 360.0 | 27.8 | A | 1338 | 3.4 | 0 7 93 | O 81% |
| 366.3 | 27.3 | A | 273 | 0.7 | 3 1 96 | O 83% |
| 374.5 | 26.7 | A | 2099 | 5.4 | 98 1 0 | O 79% |
| 377.6 | 26.5 | A | 988 | 2.5 | 13 58 29 | O 87% |
| 383.8 | 26.1 | A | 537 | 1.4 | 83 5 12 | O 89% |
| 391.2 | 25.6 | A | 241 | 0.6 | 3 13 83 | O 88% |
| 396.7 | 25.2 | A | 398 | 1.0 | 60 2 38 | O 87% |
| 404.9 | 24.7 | A | 295 | 0.8 | 38 21 41 | O 90% |
| 411.8 | 24.3 | A | 510 | 1.3 | 6 33 61 | O 93% |
| 416.8 | 24.0 | A | 311 | 0.8 | 19 80 1 | O 90% |
| 429.9 | 23.3 | A | 343 | 0.9 | 36 64 0 | O 92% |
| 439.0 | 22.8 | A | 320 | 0.8 | 52 17 31 | O 93% |
| 449.8 | 22.2 | A | 801 | 2.1 | 88 2 10 | O 91% |
| 461.6 | 21.7 | A | 76.1 | 0.2 | 28 61 10 | O 96% |
| 472.9 | 21.1 | A | 284 | 0.7 | 20 8 72 | O 95% |
| 477.8 | 20.9 | A | 219 | 0.6 | 0 62 38 | O 96% |
| 487.3 | 20.5 | A | 300 | 0.8 | 1 72 27 | O 96% |
| 494.0 | 20.2 | A | 371 | 1.0 | 4 2 94 | O 97% |
| 495.4 | 20.2 | A | 57.5 | 0.1 | 56 13 31 | O 98%; stretches Ta–O |
| 501.4 | 19.9 | A | 782 | 2.0 | 8 14 78 | O 97%; stretches Ta–O |
| 509.3 | 19.6 | A | 1086 | 2.8 | 0 1 99 | O 97%; stretches Ta–O |
| 516.7 | 19.4 | A | 1886 | 4.9 | 8 90 3 | O 97%; stretches Ta–O |
| 529.6 | 18.9 | A | 827 | 2.1 | 44 31 25 | O 97%; stretches Ta–O |
| 534.8 | 18.7 | A | 486 | 1.3 | 42 39 19 | O 98%; stretches Ta–O |
| 539.2 | 18.5 | A | 272 | 0.7 | 11 1 89 | O 97%; stretches Ta–O |
| 550.6 | 18.2 | A | 31.2 | 0.1 | 24 9 68 | O 95%; stretches Ta–O |
| 566.7 | 17.6 | A | 398 | 1.0 | 70 25 5 | O 97%; stretches Ta–O |
| 570.2 | 17.5 | A | 177 | 0.5 | 39 19 42 | O 95%; stretches Ta–O |
| 577.0 | 17.3 | A | 30.4 | 0.1 | 76 8 16 | O 96%; stretches Ta–O |
| 591.4 | 16.9 | A | 9.24 | 0.0 | 6 43 51 | O 97%; stretches Ta–O |
| 601.9 | 16.6 | A | 25.9 | 0.1 | 17 55 28 | O 91%; stretches Cu–O |
| 605.8 | 16.5 | A | 151 | 0.4 | 77 10 14 | O 96%; stretches Ta–O |
| 612.3 | 16.3 | A | 999 | 2.6 | 89 7 4 | O 96%; stretches Ta–O |
| 624.6 | 16.0 | A | 1295 | 3.3 | 96 3 0 | O 96%; stretches Ta–O |
| 640.6 | 15.6 | A | 632 | 1.6 | 17 45 39 | O 93%; stretches Ta–O |
| 649.7 | 15.4 | A | 468 | 1.2 | 0 6 94 | O 94%; stretches Ta–O |
| 658.2 | 15.2 | A | 454 | 1.2 | 4 47 48 | O 93%; stretches Ta–O |
| 673.3 | 14.9 | A | 392 | 1.0 | 9 52 39 | O 94%; stretches Ta–O |
| 700.6 | 14.3 | A | 254 | 0.7 | 4 4 92 | O 95%; stretches Ta–O |
| 747.4 | 13.4 | A | 23.9 | 0.1 | 90 4 6 | O 97%; stretches Ta–O |
| 773.8 | 12.9 | A | 25.0 | 0.1 | 23 71 5 | O 97%; stretches Ta–O |
| 776.2 | 12.9 | A | 101 | 0.3 | 0 44 56 | O 98%; stretches Ta–O |
| 790.5 | 12.7 | A | 12.7 | 0.0 | 0 3 96 | O 98%; stretches Ta–O |
| 798.4 | 12.5 | A | 162 | 0.4 | 99 0 0 | O 98%; stretches Ta–O |
| 845.8 | 11.8 | A | 246 | 0.6 | 37 0 63 | O 96%; stretches Ta–O and Cu–O |

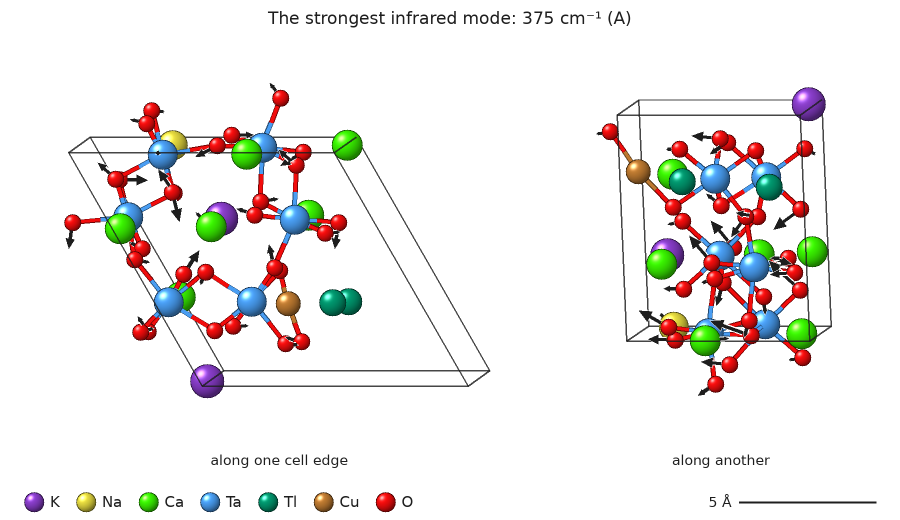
The strongest infrared mode of polymorph S98 of K2NaCa6Ta6Tl2CuO24, at 375 cm⁻¹ (A). Its kinetic energy and motion: O 79%. The arrows give the atoms' displacements, much enlarged and seen along two edges of the cell. Those under 15% of the largest are left out.

## The spectrum

A line's oscillator tensor is S(αβ) = 4π(e²/4πε₀) p(α) p(β)/V, with e²/4πε₀ = 14.400 eV Å and V = 564.15 Å³, times 521.47² to put it in cm⁻². With ε∞, from the permittivity's run, in the last row:

| cm⁻¹ | S xx | yy | zz | yz | xz | xy |
| --- | --- | --- | --- | --- | --- | --- |
| 19.5 | 1261 | 37 | 57 | -46 | 267 | -216 |
| 37.0 | 168 | 85 | 242 | -143 | 201 | -119 |
| 48.8 | 28 | 2609 | 589 | 1240 | -129 | -272 |
| 54.9 | 49 | 4259 | 279 | 1090 | -117 | -458 |
| 60.8 | 2 | 1088 | 2741 | -1727 | -71 | 45 |
| 69.0 | 79 | 3 | 312 | -32 | 157 | -16 |
| 78.2 | 687 | 5506 | 211 | -1079 | 381 | -1945 |
| 88.0 | 138 | 440 | 5514 | -1558 | 874 | -247 |
| 92.8 | 205 | 4695 | 3217 | 3887 | -812 | -981 |
| 94.9 | 145 | 28 | 2442 | 262 | -595 | -64 |
| 96.7 | 90 | 7731 | 2838 | -4684 | -506 | 835 |
| 100.3 | 11 | 106 | 4226 | 670 | -214 | -34 |
| 104.5 | 15 | 9297 | 5474 | -7134 | 284 | -370 |
| 107.6 | 82 | 5628 | 3070 | 4156 | -500 | -678 |
| 110.1 | 57 | 151 | 9171 | -1177 | -722 | 93 |
| 115.5 | 32 | 15 | 108 | -40 | 59 | -22 |
| 118.0 | 301 | 86 | 3331 | -534 | 1002 | -161 |
| 121.1 | 792 | 2914 | 89 | -509 | -265 | 1519 |
| 124.1 | 130 | 1369 | 2356 | -1796 | 554 | -422 |
| 129.8 | 2213 | 608 | 6590 | 2002 | 3819 | 1160 |
| 131.1 | 897 | 411 | 8554 | -1875 | 2770 | -607 |
| 138.3 | 131 | 8732 | 662 | 2405 | 295 | 1071 |
| 141.2 | 29 | 1435 | 2131 | -1749 | -247 | 202 |
| 146.5 | 1045 | 282 | 0 | -5 | 10 | -542 |
| 151.0 | 1546 | 34 | 817 | 168 | -1124 | -231 |
| 154.8 | 2088 | 2605 | 28 | 271 | -243 | -2332 |
| 157.3 | 1321 | 358 | 824 | -543 | -1043 | 688 |
| 159.5 | 10 | 223 | 1020 | 477 | 101 | 47 |
| 164.9 | 671 | 2405 | 17 | -204 | 108 | -1270 |
| 165.4 | 32 | 173 | 1465 | 503 | -218 | -75 |
| 168.2 | 98 | 16422 | 0 | -42 | 3 | -1268 |
| 172.2 | 17 | 126 | 1464 | -429 | 158 | -46 |
| 174.8 | 2714 | 1761 | 1395 | -1567 | 1946 | -2186 |
| 182.5 | 463 | 4141 | 968 | 2002 | -670 | -1385 |
| 184.4 | 133 | 20 | 13354 | -519 | -1332 | 52 |
| 187.1 | 2237 | 2163 | 2054 | 2108 | 2143 | 2200 |
| 191.3 | 0 | 2298 | 4027 | 3042 | 44 | 34 |
| 198.0 | 76 | 5 | 8482 | 203 | 801 | 19 |
| 200.0 | 334 | 5702 | 4715 | -5185 | -1255 | 1380 |
| 203.9 | 64 | 53 | 6320 | 576 | 637 | 58 |
| 206.1 | 648 | 809 | 1567 | 1126 | 1008 | 724 |
| 210.8 | 1658 | 4369 | 9974 | -6601 | -4066 | 2691 |
| 214.5 | 127 | 2345 | 3118 | 2704 | 629 | 546 |
| 215.6 | 152 | 1491 | 0 | 15 | 5 | 476 |
| 218.0 | 545 | 3564 | 141 | 710 | 278 | 1394 |
| 228.2 | 3767 | 18375 | 30921 | -23836 | 10793 | -8320 |
| 232.3 | 15480 | 5855 | 1708 | -3162 | 5142 | -9520 |
| 234.6 | 509 | 268 | 391 | -324 | -446 | 370 |
| 244.3 | 18391 | 4204 | 8952 | 6134 | -12831 | -8792 |
| 247.8 | 5444 | 24737 | 25058 | -24897 | 11680 | -11605 |
| 251.5 | 36588 | 4872 | 854 | 2040 | 5590 | 13352 |
| 254.8 | 3393 | 3193 | 1222 | 1975 | -2036 | -3292 |
| 257.2 | 8701 | 41177 | 3892 | 12660 | 5819 | 18928 |
| 262.7 | 2650 | 746 | 5193 | 1968 | -3710 | -1406 |
| 264.9 | 5246 | 19481 | 5281 | -10143 | -5263 | 10109 |
| 269.8 | 30616 | 65729 | 59947 | 62771 | -42840 | -44859 |
| 272.1 | 24973 | 28545 | 33404 | -30879 | -28882 | 26699 |
| 274.2 | 395 | 89212 | 22038 | -44340 | -2950 | 5936 |
| 275.8 | 19866 | 6018 | 77287 | 21566 | 39184 | 10934 |
| 277.7 | 58 | 1885 | 46695 | 9382 | 1648 | 331 |
| 281.0 | 32 | 23562 | 41597 | -31306 | -1159 | 872 |
| 287.1 | 3055 | 3802 | 2296 | 2955 | -2649 | -3408 |
| 289.2 | 18 | 14884 | 26837 | 19986 | 697 | 519 |
| 297.6 | 583 | 3469 | 6612 | 4789 | 1963 | 1422 |
| 309.1 | 541 | 1656 | 5560 | 3035 | 1734 | 947 |
| 315.1 | 4249 | 67642 | 129 | -2954 | 740 | -16953 |
| 321.4 | 6151 | 50175 | 1 | -239 | -84 | 17568 |
| 323.2 | 1373 | 345 | 20 | 82 | -164 | -688 |
| 330.1 | 2542 | 165 | 3419 | -750 | -2948 | 647 |
| 330.7 | 20416 | 28172 | 7427 | -14465 | 12314 | -23982 |
| 333.3 | 1767 | 6463 | 17199 | -10543 | 5514 | -3380 |
| 336.3 | 8290 | 11282 | 5854 | -8127 | 6966 | -9671 |
| 338.6 | 10085 | 14178 | 10622 | 12272 | -10350 | -11958 |
| 345.3 | 1491 | 15234 | 3720 | -7528 | 2356 | -4767 |
| 349.2 | 634 | 9516 | 2392 | -4771 | 1231 | -2456 |
| 350.4 | 186 | 6046 | 254 | 1240 | -217 | -1060 |
| 354.2 | 20101 | 14272 | 5919 | 9191 | 10908 | 16938 |
| 356.8 | 1005 | 17137 | 13533 | -15228 | -3688 | 4150 |
| 360.0 | 81 | 8752 | 110914 | 31156 | -3001 | -843 |
| 366.3 | 704 | 307 | 23393 | 2681 | 4059 | 465 |
| 374.5 | 184492 | 2381 | 908 | -1471 | -12944 | 20960 |
| 377.6 | 11494 | 51463 | 25464 | 36200 | -17108 | -24321 |
| 383.8 | 39719 | 2442 | 5918 | 3802 | -15332 | -9849 |
| 391.2 | 739 | 2883 | 17962 | -7196 | -3642 | 1459 |
| 396.7 | 21195 | 800 | 13570 | 3295 | 16959 | 4119 |
| 404.9 | 10140 | 5420 | 10865 | -7674 | 10497 | -7414 |
| 411.8 | 2529 | 15038 | 28052 | -20539 | 8422 | -6167 |
| 416.8 | 5351 | 22166 | 288 | 2528 | 1242 | 10891 |
| 429.9 | 10957 | 19682 | 7 | -366 | -273 | 14685 |
| 439.0 | 14921 | 4762 | 8959 | 6532 | -11562 | -8429 |
| 449.8 | 63068 | 1338 | 7295 | -3124 | 21449 | -9187 |
| 461.6 | 1928 | 4188 | 693 | -1704 | -1156 | 2842 |
| 472.9 | 5091 | 2141 | 18219 | -6246 | -9631 | 3302 |
| 477.8 | 4 | 12061 | 7506 | 9514 | 176 | 223 |
| 487.3 | 294 | 19212 | 7301 | 11844 | -1465 | -2376 |
| 494.0 | 1417 | 696 | 31074 | -4650 | -6635 | 993 |
| 495.4 | 2879 | 666 | 1601 | 1032 | 2147 | 1384 |
| 501.4 | 5846 | 9618 | 54543 | -22904 | 17857 | -7499 |
| 509.3 | 169 | 1125 | 95842 | -10384 | 4030 | -437 |
| 516.7 | 12878 | 151391 | 4467 | 26006 | 7585 | 44155 |
| 529.6 | 32611 | 22723 | 18632 | 20576 | -24650 | -27222 |
| 534.8 | 18348 | 16902 | 8260 | -11816 | 12311 | -17610 |
| 539.2 | 2577 | 193 | 21608 | 2040 | -7463 | -704 |
| 550.6 | 666 | 242 | 1887 | -675 | 1121 | -401 |
| 566.7 | 24812 | 9041 | 1787 | 4020 | -6659 | -14978 |
| 570.2 | 6183 | 2997 | 6622 | 4455 | -6399 | -4304 |
| 577.0 | 2075 | 209 | 435 | -302 | 950 | -659 |
| 591.4 | 48 | 358 | 420 | -388 | 142 | -131 |
| 601.9 | 391 | 1276 | 648 | 909 | 504 | 707 |
| 605.8 | 10356 | 1288 | 1873 | -1553 | -4404 | 3652 |
| 612.3 | 79419 | 6309 | 3690 | -4825 | -17120 | 22384 |
| 624.6 | 111667 | 3607 | 558 | 1418 | 7892 | 20070 |
| 640.6 | 9394 | 25300 | 21865 | -23520 | 14332 | -15416 |
| 649.7 | 51 | 2597 | 39224 | -10092 | 1415 | -364 |
| 658.2 | 1669 | 19283 | 19670 | 19476 | 5730 | 5674 |
| 673.3 | 3292 | 18251 | 13533 | 15716 | 6674 | 7751 |
| 700.6 | 1000 | 852 | 20915 | -4221 | 4573 | -923 |
| 747.4 | 1915 | 85 | 138 | -108 | 514 | -403 |
| 773.8 | 526 | 1590 | 122 | -440 | -253 | 914 |
| 776.2 | 27 | 3952 | 5048 | -4467 | 372 | -329 |
| 790.5 | 1 | 40 | 1098 | 209 | -36 | -7 |
| 798.4 | 14395 | 63 | 39 | -50 | 753 | -955 |
| 845.8 | 8107 | 35 | 13894 | -700 | 10613 | -535 |
| ε∞ | 4.671 | 4.301 | 4.305 | -0.012 | 0.026 | -0.108 |

Each line is a damped oscillator, which adds S/(ω₀² − ω² − iγω) to ε∞. A harmonic calculation gives no γ, so for drawing and tabulating the curves it is set to 3 cm⁻¹ plus 2% of ω₀, which is a setting and not a result. The peaks' heights rest on that, and their areas don't. With the complex index N = √ε, the reflectivity at normal incidence is |(N − 1)/(N + 1)|² and the absorption coefficient is 4πω Im N, with ω in cm⁻¹. Where a line is strong enough for its longitudinal frequency to lie well above it compared with the damping, the real part of the permittivity along its polarisation is negative over much of the range between the two, so light of that polarisation is strongly reflected there (a reststrahlen band), with a peak reflectivity that depends on the assumed damping. The permittivity has off-diagonal entries, which mix the polarisations, so these curves from its diagonal are approximate.

| cm⁻¹ | ε xx (real, imaginary) | ε yy (real, imaginary) | ε zz (real, imaginary) | Reflectivity along x, y, z (%) | Mean absorption (cm⁻¹) |
| --- | --- | --- | --- | --- | --- |
| 10 | 17.09, 0.55 | 22.98, 0.10 | 22.09, 0.08 | 37.3 42.9 42.1 | 3.57 |
| 20 | 7.87, 17.25 | 23.29, 0.70 | 22.05, 0.91 | 46.3 43.1 42.1 | 211 |
| 30 | 10.66, 0.57 | 24.68, 0.46 | 23.02, 0.34 | 28.2 44.2 42.9 | 21.3 |
| 40 | 11.26, 0.51 | 27.41, 1.41 | 23.11, 0.96 | 29.3 46.2 43.0 | 52.0 |
| 50 | 12.18, 0.27 | 24.03, 12.91 | 23.66, 3.07 | 30.8 47.3 43.7 | 341 |
| 60 | 12.60, 0.18 | 16.64, 7.31 | 26.54, 10.19 | 31.4 39.4 47.5 | 471 |
| 70 | 13.12, 0.47 | 22.95, 2.32 | 22.86, 2.25 | 32.2 43.0 42.9 | 159 |
| 80 | 12.17, 1.36 | 16.28, 10.98 | 28.66, 2.76 | 30.9 41.8 47.1 | 586 |
| 90 | 13.14, 0.68 | 29.34, 8.67 | 27.19, 14.06 | 32.3 48.5 49.2 | 827 |
| 100 | 13.15, 0.44 | 16.98, 12.99 | 22.56, 17.25 | 32.2 43.7 48.9 | 1363 |
| 110 | 14.03, 0.58 | 3.51, 10.43 | 11.32, 23.31 | 33.5 38.0 51.4 | 2172 |
| 120 | 14.88, 1.94 | 14.98, 6.49 | 13.35, 8.20 | 34.9 37.3 37.3 | 1080 |
| 130 | 13.90, 4.56 | 16.21, 4.27 | 15.09, 21.28 | 34.8 37.2 49.8 | 1892 |
| 140 | 13.92, 1.18 | 11.76, 10.93 | 10.15, 5.57 | 33.4 39.1 31.2 | 1448 |
| 150 | 15.01, 3.28 | 16.72, 3.08 | 14.46, 2.66 | 35.5 37.3 34.6 | 720 |
| 160 | 12.40, 2.19 | 20.52, 4.86 | 17.17, 3.28 | 31.6 41.5 37.9 | 828 |
| 170 | 14.49, 1.65 | 10.45, 14.11 | 20.64, 3.56 | 34.3 42.5 41.3 | 1775 |
| 180 | 14.22, 1.80 | 16.03, 5.22 | 25.66, 7.02 | 34.0 37.5 45.9 | 1182 |
| 190 | 14.19, 1.81 | 16.85, 4.97 | 18.92, 9.44 | 33.9 38.2 42.4 | 1507 |
| 200 | 16.51, 1.38 | 19.55, 6.46 | 19.05, 13.18 | 36.7 41.3 44.9 | 1948 |
| 210 | 18.29, 2.50 | 22.80, 6.57 | 18.98, 11.59 | 38.8 43.9 43.8 | 1978 |
| 220 | 21.01, 2.79 | 23.79, 6.96 | 22.73, 6.91 | 41.4 44.7 43.9 | 1591 |
| 230 | 24.53, 10.62 | 22.72, 14.36 | 16.15, 18.38 | 46.5 47.4 47.7 | 4364 |
| 240 | 24.71, 10.20 | 30.76, 9.08 | 26.19, 9.45 | 46.4 49.4 47.0 | 2740 |
| 250 | 19.28, 25.22 | 31.89, 22.80 | 21.90, 17.52 | 52.8 54.2 48.8 | 6452 |
| 260 | 10.27, 13.80 | 28.79, 30.25 | 38.15, 17.28 | 42.1 56.5 54.4 | 6289 |
| 270 | 10.53, 28.74 | 27.57, 68.35 | 44.33, 65.10 | 55.4 68.0 67.1 | 13708 |
| 280 | -6.08, 10.44 | -23.46, 35.44 | -29.34, 61.73 | 58.1 75.2 77.4 | 18467 |
| 290 | 1.63, 3.87 | -12.57, 16.00 | -25.28, 23.00 | 20.7 68.8 78.6 | 12929 |
| 300 | 6.65, 2.35 | 0.11, 8.49 | -14.00, 8.49 | 21.2 39.2 77.7 | 8034 |
| 310 | 10.97, 3.02 | 15.03, 16.88 | -5.17, 5.85 | 29.9 46.2 58.7 | 6421 |
| 320 | 13.60, 5.81 | -2.48, 30.43 | 2.20, 4.38 | 35.4 61.6 22.1 | 8038 |
| 330 | 14.15, 11.46 | -5.19, 20.60 | 8.42, 11.22 | 41.0 59.4 38.3 | 9309 |
| 340 | 9.35, 8.85 | -7.80, 15.47 | 3.85, 10.95 | 35.1 61.5 38.8 | 9743 |
| 350 | 15.57, 8.03 | -5.56, 14.95 | 13.04, 12.84 | 39.0 57.6 41.8 | 8633 |
| 360 | 18.35, 9.88 | -9.59, 11.69 | 0.93, 38.29 | 42.3 65.8 63.2 | 13502 |
| 370 | 31.00, 30.89 | -2.41, 7.88 | -12.36, 14.72 | 57.1 46.0 69.0 | 13652 |
| 380 | -14.47, 32.57 | -9.54, 13.29 | -8.48, 11.24 | 69.8 64.9 63.7 | 19041 |
| 390 | -12.05, 12.43 | -6.65, 4.66 | -4.68, 9.41 | 69.9 68.4 54.2 | 15202 |
| 400 | -7.77, 8.72 | -2.20, 3.78 | -5.05, 7.64 | 63.9 44.1 56.0 | 12727 |
| 410 | -4.51, 5.17 | 0.00, 7.00 | -4.35, 8.85 | 56.8 36.3 53.2 | 11885 |
| 420 | -1.23, 3.94 | -4.00, 6.66 | -5.65, 3.69 | 36.1 52.3 67.9 | 11530 |
| 430 | 1.74, 5.33 | -3.08, 6.07 | -1.83, 2.30 | 26.6 48.2 45.2 | 9293 |
| 440 | 2.86, 7.43 | -2.86, 3.13 | -0.23, 3.35 | 31.7 51.9 27.1 | 8885 |
| 450 | -1.63, 13.29 | -0.61, 1.95 | 0.89, 3.10 | 49.6 28.6 19.1 | 9375 |
| 460 | -4.54, 4.37 | 1.45, 2.22 | 3.01, 2.51 | 59.1 12.1 13.8 | 7280 |
| 470 | -1.54, 2.53 | 3.28, 2.78 | 5.63, 4.94 | 40.3 15.3 24.7 | 6258 |
| 480 | -0.06, 1.68 | 3.82, 4.67 | 5.18, 5.77 | 19.6 22.6 26.5 | 6269 |
| 490 | 1.87, 1.75 | 3.49, 5.37 | 8.44, 9.38 | 8.9 24.9 35.4 | 6650 |
| 500 | 2.64, 2.46 | 6.42, 5.94 | 5.41, 16.64 | 13.2 27.8 46.4 | 8866 |
| 510 | 3.86, 2.59 | 10.29, 12.83 | -6.27, 19.18 | 15.6 40.9 60.1 | 12857 |
| 520 | 4.28, 4.14 | -7.74, 19.62 | -8.19, 7.43 | 21.2 62.1 66.9 | 17022 |
| 530 | 3.00, 7.29 | -8.40, 9.52 | -5.08, 6.74 | 31.1 64.7 56.9 | 16452 |
| 540 | -0.15, 4.12 | -8.18, 4.48 | -6.43, 5.73 | 29.0 74.4 64.3 | 16204 |
| 550 | 1.92, 2.17 | -5.25, 2.06 | -5.33, 2.49 | 11.3 76.5 73.5 | 12439 |
| 560 | 3.97, 2.96 | -3.16, 1.79 | -3.38, 1.60 | 17.0 65.2 69.6 | 10391 |
| 570 | 2.29, 4.35 | -2.99, 2.05 | -2.54, 1.83 | 21.8 60.8 58.4 | 11097 |
| 580 | 2.99, 2.35 | -2.21, 1.03 | -1.93, 1.05 | 13.2 67.1 62.8 | 8742 |
| 590 | 5.30, 2.33 | -1.14, 0.81 | -0.87, 0.81 | 18.1 53.9 46.4 | 6512 |
| 600 | 8.15, 4.59 | -0.26, 0.98 | 0.04, 0.93 | 27.3 24.3 16.1 | 5626 |
| 610 | 7.62, 11.58 | 0.18, 1.41 | 0.60, 1.22 | 38.8 15.1 8.8 | 8107 |
| 620 | 1.76, 13.38 | 0.46, 1.35 | 1.27, 1.19 | 44.8 11.1 5.5 | 9361 |
| 630 | -6.94, 9.68 | 1.15, 1.71 | 2.53, 1.85 | 60.8 9.4 10.2 | 11331 |
| 640 | -5.24, 4.08 | 0.84, 3.29 | 2.83, 4.32 | 64.1 20.3 21.3 | 12464 |
| 650 | -3.52, 1.97 | 0.05, 2.57 | 0.30, 5.93 | 66.5 21.9 32.5 | 12917 |
| 660 | -2.10, 1.24 | -0.49, 2.80 | -1.88, 4.04 | 61.5 27.8 41.2 | 12646 |
| 670 | -1.17, 0.96 | -0.57, 2.34 | -1.37, 2.55 | 50.4 28.0 38.0 | 10771 |
| 680 | -0.67, 0.67 | -1.29, 1.45 | -1.27, 1.66 | 44.6 44.1 41.4 | 9879 |
| 690 | -0.08, 0.46 | -0.67, 0.64 | -0.27, 1.34 | 25.0 45.8 23.0 | 6707 |
| 700 | 0.36, 0.40 | -0.17, 0.43 | -0.40, 2.15 | 6.8 31.3 25.6 | 5861 |
| 710 | 0.70, 0.30 | 0.18, 0.28 | -0.95, 1.08 | 1.5 13.7 42.4 | 4606 |
| 720 | 1.04, 0.24 | 0.49, 0.21 | -0.38, 0.51 | 0.4 3.4 38.9 | 2939 |
| 730 | 1.34, 0.23 | 0.75, 0.17 | 0.09, 0.33 | 0.8 0.7 18.0 | 1682 |
| 740 | 1.60, 0.26 | 0.98, 0.16 | 0.45, 0.26 | 1.6 0.2 4.3 | 1141 |
| 750 | 1.73, 0.30 | 1.18, 0.16 | 0.75, 0.24 | 2.1 0.3 0.9 | 1014 |
| 760 | 1.92, 0.23 | 1.39, 0.20 | 1.03, 0.25 | 2.8 0.8 0.4 | 930 |
| 770 | 2.16, 0.25 | 1.52, 0.37 | 1.25, 0.40 | 3.8 1.6 1.1 | 1332 |
| 780 | 2.39, 0.34 | 1.34, 0.39 | 1.15, 0.46 | 4.8 1.2 1.2 | 1591 |
| 790 | 2.62, 0.64 | 1.43, 0.19 | 1.24, 0.30 | 6.3 0.9 0.7 | 1358 |
| 800 | 2.14, 1.03 | 1.58, 0.12 | 1.41, 0.21 | 5.8 1.3 0.9 | 1591 |
| 810 | 1.96, 0.49 | 1.71, 0.09 | 1.61, 0.17 | 3.4 1.8 1.5 | 928 |
| 820 | 2.22, 0.28 | 1.82, 0.07 | 1.81, 0.20 | 4.0 2.2 2.3 | 664 |
| 830 | 2.45, 0.27 | 1.92, 0.06 | 2.03, 0.31 | 5.0 2.6 3.3 | 760 |
| 840 | 2.58, 0.46 | 2.01, 0.06 | 2.12, 0.68 | 5.8 3.0 4.5 | 1389 |
| 850 | 2.32, 0.49 | 2.09, 0.05 | 1.56, 0.76 | 4.8 3.3 3.2 | 1682 |
| 860 | 2.37, 0.23 | 2.16, 0.05 | 1.56, 0.33 | 4.6 3.6 1.6 | 787 |
| 870 | 2.51, 0.13 | 2.23, 0.04 | 1.74, 0.17 | 5.1 3.9 2.0 | 432 |
| 880 | 2.63, 0.09 | 2.30, 0.04 | 1.89, 0.11 | 5.6 4.2 2.5 | 298 |
| 890 | 2.73, 0.07 | 2.36, 0.04 | 2.00, 0.08 | 6.0 4.5 3.0 | 233 |
| 900 | 2.81, 0.06 | 2.42, 0.03 | 2.10, 0.07 | 6.4 4.7 3.4 | 194 |
| 910 | 2.89, 0.05 | 2.48, 0.03 | 2.19, 0.06 | 6.7 5.0 3.7 | 169 |
| 920 | 2.95, 0.05 | 2.53, 0.03 | 2.26, 0.05 | 7.0 5.2 4.1 | 151 |
| 930 | 3.01, 0.04 | 2.58, 0.03 | 2.33, 0.04 | 7.2 5.4 4.3 | 137 |
| 940 | 3.07, 0.04 | 2.63, 0.03 | 2.39, 0.04 | 7.5 5.6 4.6 | 126 |
| 950 | 3.12, 0.03 | 2.67, 0.03 | 2.45, 0.04 | 7.7 5.8 4.9 | 117 |
| 960 | 3.17, 0.03 | 2.72, 0.02 | 2.51, 0.03 | 7.9 6.0 5.1 | 109 |
| 970 | 3.22, 0.03 | 2.76, 0.02 | 2.56, 0.03 | 8.1 6.2 5.3 | 103 |
| 980 | 3.26, 0.03 | 2.80, 0.02 | 2.61, 0.03 | 8.2 6.3 5.5 | 96.8 |
| 990 | 3.30, 0.03 | 2.83, 0.02 | 2.66, 0.03 | 8.4 6.5 5.7 | 91.7 |

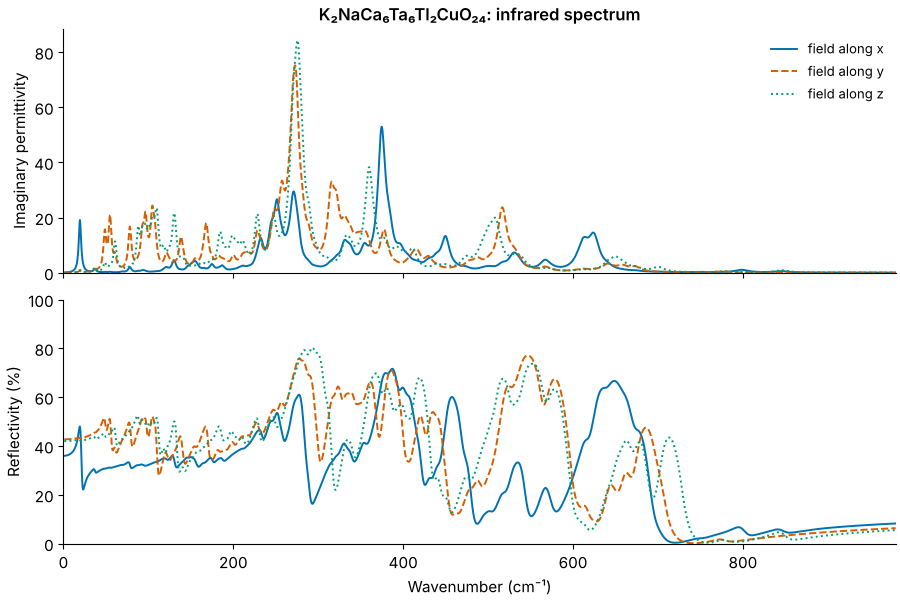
The imaginary permittivity (top) and the reflectivity at normal incidence (bottom) of polymorph S98 of K2NaCa6Ta6Tl2CuO24, for light polarised along each Cartesian axis. Each line has an assumed width of 3 cm⁻¹ plus 2% of its frequency.

Without damping, the widest bands of negative permittivity are 450–470 cm⁻¹ along x; 535–564 cm⁻¹ along y; 701–729 cm⁻¹ along z.

## Error bars

The whole strength is 38819 ± 14 km/mol per formula unit. Worked out again, it changes by 13.9 with the Born charges raised by the program's estimate of their error.

The error bars are numerical, and rounded up. They leave out the functional's own error, which is usually the larger, and all effects of temperature.

## Limits

Widths are assumed. Overtones, combinations, free carriers and the shifts that a powder's grains cause are left out.
